# Bound pairs of defects: LiCrGaCuCl6, polymorph F1

The nominal charges in LiCrGaCuCl6 are Li +1, Cr +3, Ga +1, Cu +1 and Cl -1.

Defects of opposite charge attract, and two antisites that undo each other can sit side by side. So the cheapest neutral exchanges or pairs of vacancies were put in one cell and relaxed, the first on its chosen site and the second on the nearest site of its kind. A vacancy near its own interstitial wasn't tried. Such a pair may heal, but where it doesn't it can be much cheaper than the two apart. Such a cell is neutral, but its dipole still meets its images. That is taken away as for two point charges, of the size that the two have when apart, in the static permittivity, and half of it joins the error bar, taken at their nominal charges if those are larger.

The supercell of 60 atoms, the settings of VASP's r²SCAN+rVV10+U, the formation energy and the crystal's chemical potentials are those of the native point defects. There the perfect cell's energy was −514.9666 eV, and the band edges gave E_v = 2.634 eV and a gap of 1.55 eV.

## The Cu-on-Li antisite with the Li-on-Cu antisite

The two sites are 5.28 Å apart in the perfect crystal. VASP printed this energy after each step of the relaxation, in eV, and then these last iterations.

```
   1 F= -.51457506E+03 E0= -.51457506E+03  d E =-.986146E-51  mag=     0.0000
   1 F= -.51464588E+03 E0= -.51464588E+03  d E =-.514646E+03  mag=     0.0000
   2 F= -.51465948E+03 E0= -.51465948E+03  d E =-.514659E+03  mag=    -0.0000
   3 F= -.51466722E+03 E0= -.51466722E+03  d E =-.514667E+03  mag=    -0.0000
   4 F= -.51467338E+03 E0= -.51467338E+03  d E =-.514673E+03  mag=    -0.0000
   5 F= -.51467648E+03 E0= -.51467648E+03  d E =-.514676E+03  mag=    -0.0000
   6 F= -.51468028E+03 E0= -.51468028E+03  d E =-.514680E+03  mag=    -0.0000
   7 F= -.51467192E+03 E0= -.51467192E+03  d E =-.514672E+03  mag=     0.0000
   8 F= -.51468811E+03 E0= -.51468811E+03  d E =-.514688E+03  mag=    -0.0000
   9 F= -.51468558E+03 E0= -.51468558E+03  d E =-.514686E+03  mag=    -0.0000
  10 F= -.51468813E+03 E0= -.51468813E+03  d E =-.514688E+03  mag=    -0.0000
  11 F= -.51465610E+03 E0= -.51465610E+03  d E =-.514656E+03  mag=     0.0000
  12 F= -.51468970E+03 E0= -.51468970E+03  d E =-.514690E+03  mag=    -0.0000
  13 F= -.51469019E+03 E0= -.51469019E+03  d E =-.514690E+03  mag=    -0.0000
   1 F= -.51469062E+03 E0= -.51469062E+03  d E =-.195992E-20  mag=    -0.0000

       N       E                     dE             d eps       ncg     rms          rms(c)
...
DAV:   4    -0.514687710533E+03    0.19292E-01   -0.10632E-01  1384   0.144E+00    0.323E-01
DAV:   5    -0.514691291045E+03   -0.35805E-02   -0.32886E-02  1384   0.582E-01    0.426E-01
DAV:   6    -0.514691282724E+03    0.83211E-05   -0.33445E-03  1576   0.289E-01    0.270E-01
DAV:   7    -0.514690819653E+03    0.46307E-03   -0.15563E-03  1272   0.182E-01    0.153E-01
DAV:   8    -0.514690663681E+03    0.15597E-03   -0.71958E-04   944   0.109E-01    0.485E-02
DAV:   9    -0.514690615315E+03    0.48365E-04   -0.25067E-04   688   0.758E-02
   1 F= -.51469062E+03 E0= -.51469062E+03  d E =-.195992E-20  mag=    -0.0000

  free  energy   TOTEN  =      -514.69061532 eV
  energy  without entropy=     -514.69061532  energy(sigma->0) =     -514.69061532
```

With the other k-point the same atoms gave this.

```
   1 F= -.51437062E+03 E0= -.51437062E+03  d E =-.171363E-14  mag=     0.0000
```

Among the native defects, the two relaxed states gave these values.

| State | E_defect − E_perfect (eV) | Far atoms' constant (V) | E_corr (eV) | E_f against the pure elements, at E_F = 0 (eV) |
|---|---|---|---|---|
| Cu-on-Li antisite at 0 | −4.962 | 0.000 | 0.000 | 3.25 |
| Li-on-Cu antisite at 0 | 5.199 | 0.000 | 0.000 | −3.02 |

The pair's cell lies −514.6906 − (−514.9666) = 0.276 eV from the perfect one, and its largest force ended at 0.017 eV/Å. The relaxation and the second sampling of k took 29 min of wall time on 16 CPU cores. Far apart the two are cheapest at charges 0 and 0, where they cost (−4.962) + (0.000) + (5.199) + (0.000) = 0.237 eV, counting each one's difference and its correction. Their binding energy is 0.237 − (0.276) = −0.04 ± 0.02 eV, where a positive value means that they attract. The error bar covers the k-points, the corrections and the three relaxations, and leaves out strain between images and the functional. An exchange adds and removes nothing, so the pair costs 0.28 eV under any conditions.

## The Cl vacancy with the Cu vacancy

The two sites are 2.33 Å apart in the perfect crystal. VASP printed this energy after each step of the relaxation, in eV, and then these last iterations.

```
   1 F= -.49575185E+03 E0= -.49575185E+03  d E =-.197862E-17  mag=     0.0004
   1 F= -.49618221E+03 E0= -.49618221E+03  d E =-.496182E+03  mag=     0.0306
   2 F= -.49625035E+03 E0= -.49625035E+03  d E =-.496250E+03  mag=     0.0179
   3 F= -.49628655E+03 E0= -.49628655E+03  d E =-.496287E+03  mag=     0.0013
   4 F= -.49629501E+03 E0= -.49629501E+03  d E =-.496295E+03  mag=    -0.0003
   5 F= -.49629983E+03 E0= -.49629983E+03  d E =-.496300E+03  mag=    -0.0009
   6 F= -.49630039E+03 E0= -.49630039E+03  d E =-.496300E+03  mag=     0.0016
   7 F= -.49630201E+03 E0= -.49630201E+03  d E =-.496302E+03  mag=    -0.0012
   8 F= -.49630346E+03 E0= -.49630346E+03  d E =-.496303E+03  mag=    -0.0002
   9 F= -.49629883E+03 E0= -.49629883E+03  d E =-.496299E+03  mag=    -0.0008
  10 F= -.49630532E+03 E0= -.49630532E+03  d E =-.496305E+03  mag=     0.0007
  11 F= -.49627633E+03 E0= -.49627633E+03  d E =-.496276E+03  mag=     0.0008
  12 F= -.49630731E+03 E0= -.49630731E+03  d E =-.496307E+03  mag=    -0.0000
  13 F= -.49630892E+03 E0= -.49630892E+03  d E =-.496309E+03  mag=     0.0001
  14 F= -.49630815E+03 E0= -.49630815E+03  d E =-.496308E+03  mag=    -0.0003
  15 F= -.49630972E+03 E0= -.49630972E+03  d E =-.496310E+03  mag=    -0.0000
  16 F= -.49630891E+03 E0= -.49630891E+03  d E =-.496309E+03  mag=    -0.0003
  17 F= -.49630871E+03 E0= -.49630871E+03  d E =-.496309E+03  mag=    -0.0001
   1 F= -.49630954E+03 E0= -.49630954E+03  d E =-.171942-104  mag=    -0.0000

       N       E                     dE             d eps       ncg     rms          rms(c)
...
DAV:   4    -0.496303886336E+03    0.29899E-01   -0.21711E-01  1360   0.187E+00    0.474E-01
DAV:   5    -0.496309651191E+03   -0.57649E-02   -0.55971E-02  1384   0.886E-01    0.644E-01
DAV:   6    -0.496310129340E+03   -0.47815E-03   -0.59097E-03  1672   0.501E-01    0.377E-01
DAV:   7    -0.496309522236E+03    0.60710E-03   -0.46301E-03  1416   0.255E-01    0.223E-01
DAV:   8    -0.496309551086E+03   -0.28850E-04   -0.14904E-03  1336   0.155E-01    0.639E-02
DAV:   9    -0.496309540880E+03    0.10206E-04   -0.12788E-04   600   0.624E-02
   1 F= -.49630954E+03 E0= -.49630954E+03  d E =-.171942-104  mag=    -0.0000

  free  energy   TOTEN  =      -496.30954088 eV
  energy  without entropy=     -496.30954088  energy(sigma->0) =     -496.30954088
```

With the other k-point the same atoms gave this.

```
   1 F= -.49606110E+03 E0= -.49606110E+03  d E =-.907332E-37  mag=     0.0000
```

Among the native defects, the two relaxed states gave these values.

| State | E_defect − E_perfect (eV) | Far atoms' constant (V) | E_corr (eV) | E_f against the pure elements, at E_F = 0 (eV) |
|---|---|---|---|---|
| Cl vacancy at 0 | 8.483 | 0.000 | 0.000 | 2.53 |
| Cu vacancy at 0 | 10.102 | 0.000 | 0.000 | −0.44 |

The pair's cell lies −496.3095 − (−514.9666) = 18.657 eV from the perfect one, and its largest force ended at 0.034 eV/Å. The relaxation and the second sampling of k took 31 min of wall time on 16 CPU cores. Far apart the two are cheapest at charges 0 and 0, where they cost (8.483) + (0.000) + (10.102) + (0.000) = 18.584 eV, counting each one's difference and its correction. Their binding energy is 18.584 − (18.657) = −0.07 ± 0.12 eV, where a positive value means that they attract. The error bar covers the k-points, the corrections and the three relaxations, and leaves out strain between images and the functional. With the removed atoms returned to their reservoirs, the pair costs 0.72 eV when Cr-rich and 0.82 eV when Cr-poor.

## The Cl vacancy with the Li vacancy

The two sites are 6.07 Å apart in the perfect crystal. VASP printed this energy after each step of the relaxation, in eV, and then these last iterations.

```
   1 F= -.50039839E+03 E0= -.50039839E+03  d E =-.225697E-18  mag=     0.0001
   1 F= -.50101557E+03 E0= -.50101557E+03  d E =-.501016E+03  mag=     0.0227
   2 F= -.50123088E+03 E0= -.50123088E+03  d E =-.501231E+03  mag=    -0.0004
   3 F= -.50132367E+03 E0= -.50132367E+03  d E =-.501324E+03  mag=    -0.0002
   4 F= -.50135730E+03 E0= -.50135730E+03  d E =-.501357E+03  mag=    -0.0001
   5 F= -.50137166E+03 E0= -.50137166E+03  d E =-.501372E+03  mag=     0.0000
   6 F= -.50138326E+03 E0= -.50138326E+03  d E =-.501383E+03  mag=     0.0011
   7 F= -.50138925E+03 E0= -.50138925E+03  d E =-.501389E+03  mag=    -0.0006
   8 F= -.50139365E+03 E0= -.50139365E+03  d E =-.501394E+03  mag=     0.0004
   9 F= -.50139618E+03 E0= -.50139618E+03  d E =-.501396E+03  mag=    -0.0001
  10 F= -.50139978E+03 E0= -.50139978E+03  d E =-.501400E+03  mag=    -0.0003
  11 F= -.50140199E+03 E0= -.50140199E+03  d E =-.501402E+03  mag=    -0.0006
  12 F= -.50140161E+03 E0= -.50140161E+03  d E =-.501402E+03  mag=     0.0003
  13 F= -.50140319E+03 E0= -.50140319E+03  d E =-.501403E+03  mag=    -0.0005
   1 F= -.50140453E+03 E0= -.50140453E+03  d E =-.347406E-16  mag=     0.0000

       N       E                     dE             d eps       ncg     rms          rms(c)
...
DAV:   7    -0.501404717982E+03    0.63319E-02   -0.25232E-02  1536   0.656E-01    0.499E-01
DAV:   8    -0.501404935856E+03   -0.21787E-03   -0.10120E-02  1496   0.320E-01    0.153E-01
DAV:   9    -0.501404857714E+03    0.78143E-04   -0.13306E-03  1272   0.135E-01    0.116E-01
DAV:  10    -0.501404695052E+03    0.16266E-03   -0.17380E-04   616   0.145E-01    0.798E-02
DAV:  11    -0.501404486863E+03    0.20819E-03   -0.10024E-03  1096   0.190E-01    0.515E-02
DAV:  12    -0.501404534397E+03   -0.47534E-04   -0.45636E-04   792   0.741E-02
   1 F= -.50140453E+03 E0= -.50140453E+03  d E =-.347406E-16  mag=     0.0000

  free  energy   TOTEN  =      -501.40453440 eV
  energy  without entropy=     -501.40453440  energy(sigma->0) =     -501.40453440
```

With the other k-point the same atoms gave this.

```
   1 F= -.50111126E+03 E0= -.50111126E+03  d E =-.485250E-48  mag=     0.0000
```

Among the native defects, the two relaxed states gave these values.

| State | E_defect − E_perfect (eV) | Far atoms' constant (V) | E_corr (eV) | E_f against the pure elements, at E_F = 0 (eV) |
|---|---|---|---|---|
| Cl vacancy at 0 | 8.483 | 0.000 | 0.000 | 2.53 |
| Li vacancy at 0 | 4.908 | 0.000 | 0.000 | 2.59 |

The pair's cell lies −501.4045 − (−514.9666) = 13.562 eV from the perfect one, and its largest force ended at 0.063 eV/Å. The relaxation and the second sampling of k took 22 min of wall time on 16 CPU cores. Far apart the two are cheapest at charges 0 and 0, where they cost (8.483) + (0.000) + (4.908) + (0.000) = 13.390 eV, counting each one's difference and its correction. Their binding energy is 13.390 − (13.562) = −0.17 ± 0.14 eV, where a positive value means that they attract. The error bar covers the k-points, the corrections and the three relaxations, and leaves out strain between images and the functional. With the removed atoms returned to their reservoirs, the pair costs 1.45 eV when Cr-rich and 1.45 eV when Cr-poor.

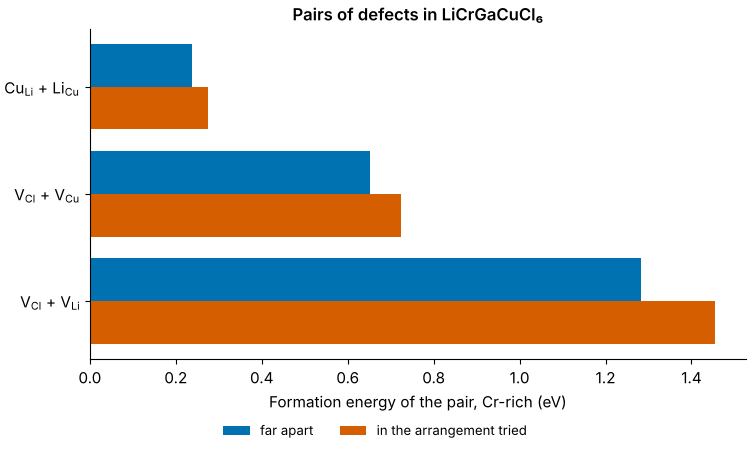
Each neutral pair's formation energy with its two defects far apart, and with the second on the nearest site of its kind to the first one's chosen site, which needn't be the closest pair in the crystal. The difference is their binding energy. A subscript is the site. The condition matters only to a pair of vacancies.

One arrangement of each pair was tried: the first defect on its chosen site, and the second on the nearest to that, which needn't be its own best. Another may bind more strongly.
